# Isotope shifts of the vibrations: In3Ag3N4O16, polymorph S10

The nominal charges in In3Ag3N4O16 are In +3, Ag +1, N +5 and O -2.

The modes are from r²SCAN+rVV10, in our DFT code.

Changing an isotope changes the masses and leaves the force constants alone, so the shifts show which atoms each line belongs to. The dynamical matrix was built again from the force constants that were calculated for the vibrations at Γ, with each of the elements below in turn given another mass, and modes were paired by the overlap of their eigenvectors. A star marks a pair whose squared overlap is under 0.7, where the new mass mixes neighbouring modes and the shift means little. The masses are physical constants.

| Element | Usual mass (amu) | Substituted mass (amu) |
| --- | --- | --- |
| N | 14.007 | 15.000 |
| O | 15.999 | 17.999 |
| Ag | 107.868 | 108.905 |

| cm⁻¹ | Symmetry | N's share (%), and shift with ¹⁵N (cm⁻¹) | O's share (%), and shift with ¹⁸O (cm⁻¹) | Ag's share (%), and shift with ¹⁰⁹Ag (cm⁻¹) |
| --- | --- | --- | --- | --- |
| 29.0 | A | 1, -0.01 | 15, -0.27 | 79, -0.11 |
| 35.1 | A | 5, -0.06 | 35, -0.76 | 29, -0.05 |
| 39.7 | A | 2, -0.03 | 15, -0.38 | 57, -0.11 |
| 42.3 | A | 1, -0.01 | 19, -0.51 | 76, -0.15 |
| 46.6 | A | 3, -0.04 | 25, -0.70 | 44, -0.10 |
| 50.7 | A | 2, -0.04 | 16, -0.49 | 59, -0.14 |
| 55.4 | A | 3, -0.05 | 37, -1.26 | 38, -0.10 |
| 66.2 | A | 2, -0.06 | 36, -1.40 | 33, -0.11 |
| 68.2 | A | 3, -0.08 | 29, -1.28 | 5, -0.02 |
| 70.1 | A | 7, -0.18 | 56, -2.19 | 17, -0.06 |
| 79.9 | A | 13, -0.36 | 59, -2.77 | 19, -0.07 |
| 85.4 | A | 6, -0.20 | 39, -2.39 | 43, -0.18 |
| 86.9 | A | 10, -0.32 | 54, -2.54* | 7, -0.03 |
| 89.9 | A | 7, -0.22 | 58, -2.91 | 24, -0.10 |
| 99.0 | A | 5, -0.16 | 33, -1.87 | 47, -0.22 |
| 108.8 | A | 7, -0.27 | 41, -2.96 | 21, -0.11 |
| 110.8 | A | 12, -0.46 | 62, -4.04 | 14, -0.07 |
| 116.7 | A | 9, -0.39 | 55, -3.79 | 22, -0.13 |
| 120.1 | A | 6, -0.26 | 53, -4.37 | 9, -0.05 |
| 121.7 | A | 6, -0.24 | 52, -2.98* | 11, -0.06 |
| 127.5 | A | 9, -0.39 | 56, -3.71 | 16, -0.10 |
| 135.8 | A | 8, -0.38 | 53, -4.63 | 28, -0.18 |
| 139.2 | A | 8, -0.38 | 67, -4.72 | 19, -0.13 |
| 147.8 | A | 10, -0.54 | 70, -6.07 | 17, -0.12 |
| 154.5 | A | 11, -0.59 | 71, -6.45 | 13, -0.10 |
| 158.9 | A | 4, -0.24 | 91, -8.12 | 2, -0.02 |
| 161.1 | A | 6, -0.36 | 81, -7.49 | 3, -0.02 |
| 163.2 | A | 9, -0.51 | 82, -7.71 | 5, -0.04 |
| 167.2 | A | 13, -0.76 | 72, -6.87 | 11, -0.09 |
| 173.5 | A | 14, -0.85 | 79, -7.89 | 4, -0.03 |
| 179.2 | A | 7, -0.45 | 87, -8.93 | 3, -0.02 |
| 188.1 | A | 7, -0.49 | 85, -9.15 | 4, -0.04 |
| 204.8 | A | 8, -0.54 | 85, -10.04 | 4, -0.04 |
| 212.4 | A | 3, -0.24 | 29, -4.31 | 2, -0.02 |
| 215.8 | A | 2, -0.13 | 22, -3.28 | 1, -0.01 |
| 232.2 | A | 2, -0.13 | 92, -12.03 | 4, -0.04 |
| 236.1 | A | 5, -0.43 | 78, -10.46 | 1, -0.01 |
| 244.4 | A | 2, -0.17 | 92, -12.26 | 1, -0.01 |
| 250.3 | A | 4, -0.32 | 88, -12.59 | 7, -0.09 |
| 259.8 | A | 7, -0.63 | 73, -10.70 | 1, -0.01 |
| 274.5 | A | 2, -0.19 | 90, -13.90 | 0, 0.00 |
| 339.1 | A | 0, -0.03 | 100, -19.31 | 0, 0.00 |
| 360.4 | A | 1, -0.10 | 86, -17.62 | 0, 0.00 |
| 422.2 | A | 0, -0.07 | 93, -22.46 | 0, 0.00 |
| 430.5 | A | 0, -0.02 | 84, -20.55 | 0, 0.00 |
| 458.8 | A | 0, -0.05 | 93, -24.42 | 0, -0.01 |
| 493.9 | A | 0, -0.07 | 91, -25.51 | 0, -0.01 |
| 519.2 | A | 0, 0.00 | 90, -26.78 | 0, 0.00 |
| 578.5 | A | 0, 0.00 | 94, -30.95 | 0, 0.00 |
| 614.3 | A | 0, -0.02 | 95, -33.19 | 0, 0.00 |
| 700.0 | A | 6, -1.52 | 94, -37.85 | 0, 0.00 |
| 705.3 | A | 7, -1.79 | 93, -37.71 | 0, 0.00 |
| 708.6 | A | 6, -1.56 | 93, -38.08 | 0, 0.00 |
| 708.9 | A | 6, -1.54 | 94, -38.11 | 0, 0.00 |
| 713.3 | A | 2, -0.52 | 95, -38.86 | 0, 0.00 |
| 716.7 | A | 7, -1.74 | 92, -38.09 | 0, 0.00 |
| 726.3 | A | 7, -1.89 | 93, -38.71 | 0, 0.00 |
| 750.3 | A | 8, -2.80 | 92, -40.04 | 0, 0.00 |
| 751.7 | A | 9, -3.14 | 90, -39.79 | 0, 0.00 |
| 786.0 | A | 75, -19.83 | 25, -10.72 | 0, 0.00 |
| 786.2 | A | 75, -19.12 | 25, -10.51 | 0, 0.00 |
| 788.2 | A | 76, -20.16 | 24, -10.32 | 0, 0.00 |
| 791.1 | A | 73, -18.76 | 27, -11.08 | 0, 0.00 |
| 1050.8 | A | 5, -2.13 | 95, -57.39 | 0, 0.00 |
| 1068.2 | A | 1, -0.23 | 99, -60.79 | 0, 0.00 |
| 1074.7 | A | 0, -0.08 | 100, -61.37 | 0, 0.00 |
| 1077.4 | A | 1, -0.40 | 99, -61.10 | 0, 0.00 |
| 1308.9 | A | 68, -29.36 | 32, -23.25 | 0, 0.00 |
| 1326.1 | A | 71, -31.52 | 29, -21.12 | 0, 0.00 |
| 1347.7 | A | 71, -31.90 | 29, -21.68 | 0, 0.00 |
| 1371.8 | A | 71, -32.48 | 29, -22.20 | 0, 0.00 |
| 1394.8 | A | 71, -32.94 | 29, -22.69 | 0, 0.00 |
| 1410.0 | A | 71, -33.41 | 29, -22.76 | 0, 0.00 |
| 1436.9 | A | 70, -33.83 | 30, -23.59 | 0, 0.00 |
| 1459.0 | A | 70, -34.10 | 30, -24.41 | 0, 0.00 |

For a small change of mass, or a mode that the element dominates, and unless the mode mixes with a near one of its own symmetry, a shift is close to ω[√(1 − s(1 − m/m′)) − 1], where m and m′ are the two masses and s is the element's share of the kinetic energy. That is exact for a diatomic molecule, and for any mode to first order in the change of mass. For the mode at 1075 cm⁻¹ (A) with ¹⁸O that is 1074.7 × [√(1 − 0.998 × 0.1111) − 1] = -61.35 cm⁻¹, against -61.37 from the whole matrix. The shifts are harmonic, and leave out the change of volume and the disorder of a mixture of isotopes.

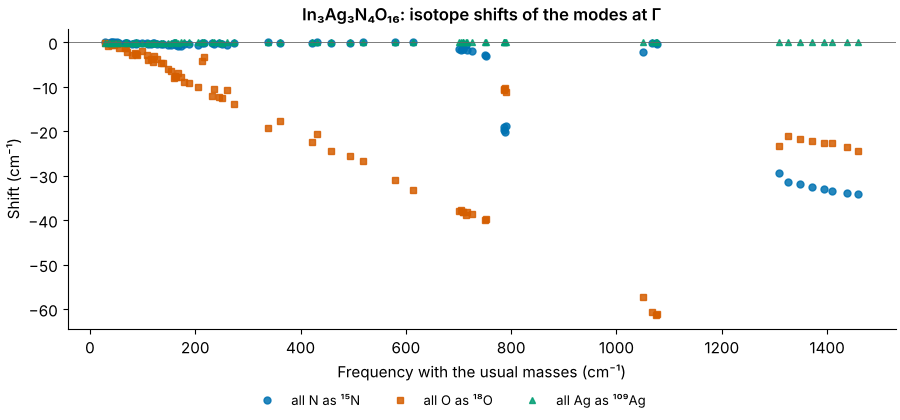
How far each real mode at Γ of polymorph S10 of In3Ag3N4O16 moves when all atoms of one element are given another isotope's mass.
